# Thermal conductivity of the lattice: NaCuAgAuO2, polymorph F1

The DFT runs are in VASP (r²SCAN+rVV10).

The nominal charges in NaCuAgAuO2 are Na +1, Cu +1, Ag +1, Au +1 and O -2.

The phonons here are calculated in the learned interatomic potential that was used for the structure search.

Phonons carry heat in two ways. Each mode travels as a particle until it is scattered, which gives κ = Σ c·v·v·τ/V from its heat capacity c, group velocity v and lifetime τ. Where branches lie closer together than their widths, heat also passes between them like a wave. That second part, the coherence, comes from the terms of the Green–Kubo formula that join two different branches at one wave vector, each weighted by a Lorentzian of their difference in frequency with the sum of their widths. It is negligible in simple crystals, but its share grows with temperature, and it can dominate in large or soft cells. Both need the modes' widths, and so the cubic part of the energy.

Polymorph F1 is an ensemble of orderings, and the values are those of ordering F1-19 (P1, 48 atoms) alone. It stands for 13% of the weight at 300 K, which is its own and that of any other orderings that weren't calculated and are assigned to it. It is periodic, so disorder among the sites isn't included.

## Ordering F1-19

The structure (48 atoms in the primitive cell) is at rest in the potential, and its harmonic constants come from a supercell of 3024 atoms.

### How anharmonic it is

Six supercells were drawn at each temperature from the harmonic phonons' own distribution of displacements, with zero-point motion and without modes under 0.3 THz. The measure is the rms of the force that the harmonic constants miss, over the rms of the whole force. The test's supercell is smaller than the phonons', and has harmonic constants of its own. Perturbation theory is taken here to be rough where that passes 0.4.

| T (K) | All atoms | O | Na | Cu | Ag | Au |
| --- | --- | --- | --- | --- | --- | --- |
| 100 | 0.241 | 0.272 | 0.211 | 0.204 | 0.260 | 0.223 |
| 300 | 0.281 | 0.293 | 0.309 | 0.220 | 0.349 | 0.321 |
| 600 | 0.372 | 0.379 | 0.481 | 0.260 | 0.453 | 0.417 |

### Third-order force constants

Each atom of the primitive cell was moved by ±0.03 Å along each axis, together with each atom within 4.95 Å of it, in a supercell of 288 atoms. That took 67,176 supercells. From the force F on a third atom, Φ = −[F(+,+) − F(+,−) − F(−,+) + F(−,−)]/(4h²), where h is the step. The constants were kept for the 35,130 ordered sets of three atoms, the first in the primitive cell, that all lie within that range of one another. They should not depend on the order of the three, and averaging over the orders changed them by 0.65%. They should also sum to zero over any one atom, since moving the whole crystal costs nothing. The cut-off breaks that rule slightly, and restoring it changed them by 3.49%.

### Widths

A mode decays into two others, or merges with one, at a rate given by the golden rule, and its width is that rate over 2π. The sum runs over a mesh of 144 wave vectors, of which 74 are distinct, with tetrahedra for the conservation of energy. Natural isotopes add a width that doesn't depend on temperature. Widths here are full widths in THz, and a lifetime is τ = 1/(2π × width). These are the optical modes at Γ. The rule fails for a mode that is wider than its frequency, and overstates the isotopes' width in a flat branch. No separate long-range electric term is added to the phonons, so the splitting of longitudinal from transverse optical modes is missing at Γ and rough near it.

| Mode | THz | Width at 100 K | 300 K | 600 K | From isotopes | Lifetime at 300 K (ps) |
| --- | --- | --- | --- | --- | --- | --- |
| 4 | 0.87 | 0.0016 | 0.0055 | 0.0112 | 0.0000 | 29.0 |
| 5 | 0.93 | 0.0036 | 0.0123 | 0.0249 | 0.0000 | 13.0 |
| 6 | 1.10 | 0.0080 | 0.0272 | 0.0551 | 0.0000 | 5.85 |
| 7 | 1.26 | 0.0108 | 0.0373 | 0.0758 | 0.0000 | 4.26 |
| 8 | 1.34 | 0.0195 | 0.0670 | 0.1363 | 0.0000 | 2.37 |
| 9 | 1.58 | 0.0232 | 0.0804 | 0.1630 | 0.0000 | 1.98 |
| 10 | 1.62 | 0.0333 | 0.1117 | 0.2262 | 0.0000 | 1.43 |
| 11 | 1.67 | 0.0145 | 0.0491 | 0.0994 | 0.0000 | 3.24 |
| 12 | 1.68 | 0.0255 | 0.0827 | 0.1668 | 0.0000 | 1.92 |
| 13 | 1.76 | 0.0175 | 0.0611 | 0.1242 | 0.0001 | 2.60 |
| 14 | 1.78 | 0.0261 | 0.0920 | 0.1873 | 0.0000 | 1.73 |
| 15 | 1.87 | 0.0156 | 0.0533 | 0.1081 | 0.0001 | 2.99 |
| 16 | 1.88 | 0.0127 | 0.0437 | 0.0889 | 0.0000 | 3.64 |
| 17 | 1.95 | 0.0242 | 0.0826 | 0.1674 | 0.0000 | 1.93 |
| 18 | 1.96 | 0.0184 | 0.0629 | 0.1274 | 0.0000 | 2.53 |
| 19 | 2.01 | 0.0282 | 0.0959 | 0.1943 | 0.0001 | 1.66 |
| 20 | 2.14 | 0.0148 | 0.0531 | 0.1088 | 0.0000 | 2.99 |
| 21 | 2.16 | 0.0285 | 0.0975 | 0.1976 | 0.0002 | 1.63 |
| 22 | 2.26 | 0.0222 | 0.0772 | 0.1568 | 0.0000 | 2.06 |
| 23 | 2.28 | 0.0263 | 0.0916 | 0.1861 | 0.0001 | 1.73 |
| 24 | 2.32 | 0.0218 | 0.0740 | 0.1500 | 0.0001 | 2.15 |
| 25 | 2.34 | 0.0077 | 0.0291 | 0.0603 | 0.0001 | 5.44 |
| 26 | 2.42 | 0.0185 | 0.0634 | 0.1284 | 0.0000 | 2.51 |
| 27 | 2.43 | 0.0180 | 0.0648 | 0.1326 | 0.0002 | 2.45 |
| 28 | 2.46 | 0.0229 | 0.0781 | 0.1584 | 0.0002 | 2.03 |
| 29 | 2.51 | 0.0260 | 0.0901 | 0.1831 | 0.0001 | 1.77 |
| 30 | 2.56 | 0.0285 | 0.0953 | 0.1928 | 0.0001 | 1.67 |
| 31 | 2.59 | 0.0291 | 0.0969 | 0.1963 | 0.0002 | 1.64 |
| 32 | 2.61 | 0.0262 | 0.0903 | 0.1833 | 0.0001 | 1.76 |
| 33 | 2.64 | 0.0353 | 0.1296 | 0.2653 | 0.0001 | 1.23 |
| 34 | 2.66 | 0.0336 | 0.1208 | 0.2466 | 0.0003 | 1.31 |
| 35 | 2.68 | 0.0299 | 0.1043 | 0.2122 | 0.0001 | 1.52 |
| 36 | 2.73 | 0.0452 | 0.1712 | 0.3520 | 0.0002 | 0.928 |
| 37 | 2.76 | 0.0321 | 0.1128 | 0.2297 | 0.0001 | 1.41 |
| 38 | 2.79 | 0.0222 | 0.0761 | 0.1544 | 0.0003 | 2.08 |
| 39 | 2.86 | 0.0369 | 0.1341 | 0.2741 | 0.0001 | 1.19 |
| 40 | 2.90 | 0.1022 | 0.3843 | 0.7891 | 0.0002 | 0.414 |
| 41 | 2.99 | 0.0523 | 0.1869 | 0.3814 | 0.0001 | 0.851 |
| 42 | 3.05 | 0.0389 | 0.1329 | 0.2698 | 0.0003 | 1.20 |
| 43 | 3.16 | 0.0304 | 0.1148 | 0.2369 | 0.0002 | 1.38 |
| 44 | 3.23 | 0.0328 | 0.1197 | 0.2460 | 0.0002 | 1.33 |
| 45 | 3.25 | 0.0377 | 0.1338 | 0.2734 | 0.0003 | 1.19 |
| 46 | 3.27 | 0.0285 | 0.0955 | 0.1939 | 0.0007 | 1.65 |
| 47 | 3.32 | 0.0303 | 0.0997 | 0.2021 | 0.0005 | 1.59 |
| 48 | 3.62 | 0.0493 | 0.1692 | 0.3478 | 0.0006 | 0.938 |
| 49 | 3.79 | 0.0631 | 0.1875 | 0.3753 | 0.0004 | 0.847 |
| 50 | 3.89 | 0.1060 | 0.3498 | 0.7111 | 0.0003 | 0.455 |
| 51 | 4.10 | 0.0950 | 0.3114 | 0.6304 | 0.0004 | 0.510 |
| 52 | 4.23 | 0.0774 | 0.2705 | 0.5530 | 0.0007 | 0.587 |
| 53 | 4.36 | 0.0514 | 0.1621 | 0.3286 | 0.0008 | 0.977 |
| 54 | 4.39 | 0.0995 | 0.3215 | 0.6526 | 0.0007 | 0.494 |
| 55 | 4.46 | 0.0398 | 0.1288 | 0.2618 | 0.0006 | 1.23 |
| 56 | 4.53 | 0.0655 | 0.2172 | 0.4405 | 0.0006 | 0.731 |
| 57 | 4.56 | 0.0453 | 0.1409 | 0.2847 | 0.0010 | 1.12 |
| 58 | 4.59 | 0.0640 | 0.1849 | 0.3693 | 0.0016 | 0.853 |
| 59 | 4.62 | 0.0858 | 0.2414 | 0.4802 | 0.0007 | 0.657 |
| 60 | 4.67 | 0.0764 | 0.2175 | 0.4333 | 0.0013 | 0.727 |
| 61 | 4.71 | 0.1049 | 0.2923 | 0.5805 | 0.0002 | 0.544 |
| 62 | 4.74 | 0.1028 | 0.2862 | 0.5684 | 0.0003 | 0.555 |
| 63 | 4.80 | 0.0893 | 0.2604 | 0.5213 | 0.0030 | 0.604 |
| 64 | 4.86 | 0.1001 | 0.2928 | 0.5857 | 0.0015 | 0.541 |
| 65 | 4.88 | 0.0929 | 0.2629 | 0.5240 | 0.0007 | 0.604 |
| 66 | 4.98 | 0.1247 | 0.3820 | 0.7694 | 0.0010 | 0.416 |
| 67 | 5.09 | 0.0820 | 0.2287 | 0.4548 | 0.0041 | 0.683 |
| 68 | 5.16 | 0.0772 | 0.3093 | 0.6550 | 0.0142 | 0.492 |
| 69 | 5.43 | 0.0080 | 0.0298 | 0.0616 | 0.0047 | 4.61 |
| 70 | 5.43 | 0.0184 | 0.0606 | 0.1235 | 0.0032 | 2.49 |
| 71 | 5.46 | 0.0598 | 0.1823 | 0.3679 | 0.0006 | 0.870 |
| 72 | 5.65 | 0.3103 | 0.9436 | 1.9011 | 0.0004 | 0.169 |
| 73 | 5.86 | 0.0215 | 0.0902 | 0.1890 | 0.0002 | 1.76 |
| 74 | 5.88 | 0.0192 | 0.0786 | 0.1643 | 0.0002 | 2.02 |
| 75 | 5.90 | 0.4030 | 1.1276 | 2.2437 | 0.0003 | 0.141 |
| 76 | 6.54 | 0.0219 | 0.1098 | 0.2400 | 0.0003 | 1.45 |
| 77 | 6.59 | 0.0230 | 0.1072 | 0.2322 | 0.0003 | 1.48 |
| 78 | 6.84 | 0.0903 | 0.2608 | 0.5233 | 0.0012 | 0.608 |
| 79 | 7.02 | 0.1105 | 0.3199 | 0.6451 | 0.0012 | 0.496 |
| 80 | 7.07 | 0.1970 | 0.5503 | 1.1023 | 0.0007 | 0.289 |
| 81 | 7.12 | 0.1685 | 0.4706 | 0.9425 | 0.0006 | 0.338 |
| 82 | 7.21 | 0.0256 | 0.0831 | 0.1725 | 0.0022 | 1.86 |
| 83 | 7.26 | 0.0282 | 0.0926 | 0.1924 | 0.0024 | 1.68 |
| 84 | 7.32 | 0.0531 | 0.1653 | 0.3387 | 0.0021 | 0.951 |
| 85 | 7.39 | 0.0656 | 0.2097 | 0.4317 | 0.0005 | 0.757 |
| 86 | 7.41 | 0.0971 | 0.2910 | 0.5929 | 0.0003 | 0.546 |
| 87 | 7.54 | 0.0926 | 0.2720 | 0.5514 | 0.0017 | 0.582 |
| 88 | 7.61 | 0.1041 | 0.3671 | 0.7660 | 0.0005 | 0.433 |
| 89 | 7.72 | 0.0903 | 0.2754 | 0.5641 | 0.0003 | 0.577 |
| 90 | 7.87 | 0.1465 | 0.4011 | 0.8056 | 0.0010 | 0.396 |
| 91 | 8.12 | 0.0164 | 0.0632 | 0.1339 | 0.0006 | 2.49 |
| 92 | 8.12 | 0.0157 | 0.0546 | 0.1143 | 0.0006 | 2.88 |
| 93 | 8.61 | 0.0370 | 0.1196 | 0.2485 | 0.0001 | 1.33 |
| 94 | 8.61 | 0.0317 | 0.1035 | 0.2158 | 0.0001 | 1.54 |
| 95 | 8.68 | 0.0950 | 0.2738 | 0.5603 | 0.0004 | 0.581 |
| 96 | 8.78 | 0.0267 | 0.1040 | 0.2229 | 0.0030 | 1.49 |
| 97 | 8.80 | 0.0842 | 0.2558 | 0.5292 | 0.0007 | 0.620 |
| 98 | 8.81 | 0.0457 | 0.1533 | 0.3226 | 0.0028 | 1.02 |
| 99 | 8.93 | 0.0301 | 0.0967 | 0.2016 | 0.0005 | 1.64 |
| 100 | 8.94 | 0.0379 | 0.1150 | 0.2370 | 0.0006 | 1.38 |
| 101 | 9.25 | 0.0978 | 0.2875 | 0.5873 | 0.0003 | 0.553 |
| 102 | 9.30 | 0.0764 | 0.2309 | 0.4769 | 0.0020 | 0.683 |
| 103 | 9.34 | 0.0704 | 0.2174 | 0.4519 | 0.0020 | 0.726 |
| 104 | 9.39 | 0.0422 | 0.1419 | 0.3036 | 0.0044 | 1.09 |
| 105 | 9.56 | 0.0451 | 0.1541 | 0.3300 | 0.0065 | 0.991 |
| 106 | 9.58 | 0.0321 | 0.0967 | 0.1987 | 0.0126 | 1.46 |
| 107 | 9.99 | 0.1220 | 0.3420 | 0.6987 | 0.0006 | 0.465 |
| 108 | 10.12 | 0.0167 | 0.0594 | 0.1272 | 0.0172 | 2.08 |
| 109 | 10.16 | 0.0170 | 0.0621 | 0.1339 | 0.0176 | 2.00 |
| 110 | 10.49 | 0.1279 | 0.4551 | 0.9477 | 0.0046 | 0.346 |
| 111 | 10.96 | 0.2029 | 0.6753 | 1.3947 | 0.0003 | 0.236 |
| 112 | 11.48 | 0.1363 | 0.4098 | 0.8413 | 0.0025 | 0.386 |
| 113 | 12.23 | 0.0858 | 0.2778 | 0.5772 | 0.0017 | 0.569 |
| 114 | 12.25 | 0.0884 | 0.2852 | 0.5917 | 0.0017 | 0.555 |
| 115 | 14.32 | 0.9075 | 2.1379 | 4.1543 | 0.0007 | 0.0744 |
| 116 | 14.42 | 0.1426 | 0.3254 | 0.6356 | 0.0020 | 0.486 |
| 117 | 14.47 | 0.7434 | 1.7081 | 3.3081 | 0.0012 | 0.0931 |
| 118 | 15.01 | 0.6133 | 1.4458 | 2.8116 | 0.0007 | 0.110 |
| 119 | 15.04 | 0.1947 | 0.3859 | 0.7321 | 0.0014 | 0.411 |
| 120 | 15.06 | 0.1845 | 0.3644 | 0.6908 | 0.0016 | 0.435 |
| 121 | 15.12 | 0.1443 | 0.3196 | 0.6174 | 0.0041 | 0.492 |
| 122 | 15.30 | 0.1094 | 0.2450 | 0.4746 | 0.0049 | 0.637 |
| 123 | 16.25 | 0.0376 | 0.0937 | 0.1852 | 0.0105 | 1.53 |
| 124 | 16.39 | 0.0372 | 0.0823 | 0.1589 | 0.0049 | 1.83 |
| 125 | 16.48 | 0.1770 | 0.3119 | 0.5730 | 0.0067 | 0.500 |
| 126 | 16.51 | 0.1586 | 0.2853 | 0.5265 | 0.0091 | 0.541 |
| 127 | 16.65 | 0.1822 | 0.3342 | 0.6177 | 0.0134 | 0.458 |
| 128 | 16.69 | 0.1729 | 0.3235 | 0.6003 | 0.0165 | 0.468 |
| 129 | 17.16 | 0.2368 | 0.4268 | 0.7851 | 0.0066 | 0.367 |
| 130 | 17.21 | 0.2193 | 0.4111 | 0.7617 | 0.0068 | 0.381 |
| 131 | 17.41 | 0.0214 | 0.0532 | 0.1051 | 0.0093 | 2.55 |
| 132 | 17.60 | 0.0192 | 0.0501 | 0.0996 | 0.0227 | 2.19 |
| 133 | 17.81 | 0.1530 | 0.2758 | 0.5069 | 0.0031 | 0.571 |
| 134 | 17.96 | 0.1107 | 0.1943 | 0.3553 | 0.0011 | 0.815 |
| 135 | 18.07 | 0.0932 | 0.1682 | 0.3091 | 0.0060 | 0.914 |
| 136 | 18.12 | 0.0611 | 0.1062 | 0.1935 | 0.0098 | 1.37 |
| 137 | 18.13 | 0.0710 | 0.1244 | 0.2272 | 0.0075 | 1.21 |
| 138 | 18.27 | 0.1715 | 0.2969 | 0.5402 | 0.0040 | 0.529 |
| 139 | 18.33 | 0.0855 | 0.1450 | 0.2627 | 0.0036 | 1.07 |
| 140 | 18.35 | 0.1145 | 0.1918 | 0.3467 | 0.0038 | 0.813 |
| 141 | 18.69 | 0.1283 | 0.2256 | 0.4111 | 0.0141 | 0.664 |
| 142 | 18.84 | 0.1178 | 0.2121 | 0.3882 | 0.0180 | 0.692 |
| 143 | 19.90 | 0.0649 | 0.1099 | 0.1982 | 0.0072 | 1.36 |
| 144 | 20.06 | 0.0690 | 0.1228 | 0.2237 | 0.0066 | 1.23 |

Over the whole mesh at 300 K, with the branches numbered by frequency and the means weighted by heat capacity:

| Branch | Mean THz | Heat capacity (kJ/(m³ K)) | Mean speed (km/s) | Mean width (THz) | Particle conductivity (mW/(m K)) |
| --- | --- | --- | --- | --- | --- |
| 1 | 0.83 | 21.5 | 0.952 | 0.0466 | 85.0 |
| 2 | 1.00 | 21.5 | 1.016 | 0.0448 | 66.0 |
| 3 | 1.18 | 21.5 | 1.042 | 0.0480 | 80.7 |
| 4 | 1.36 | 21.6 | 0.669 | 0.0715 | 14.3 |
| 5 | 1.47 | 21.6 | 0.762 | 0.0689 | 23.7 |
| 6 | 1.57 | 21.6 | 0.718 | 0.0779 | 18.7 |
| 7 | 1.64 | 21.6 | 0.639 | 0.0815 | 14.6 |
| 8 | 1.72 | 21.6 | 0.597 | 0.0816 | 10.3 |
| 9 | 1.79 | 21.6 | 0.600 | 0.0930 | 6.9 |
| 10 | 1.85 | 21.6 | 0.653 | 0.0894 | 8.1 |
| 11 | 1.92 | 21.5 | 0.497 | 0.0990 | 4.2 |
| 12 | 1.99 | 21.5 | 0.653 | 0.0942 | 8.7 |
| 13 | 2.06 | 21.5 | 0.545 | 0.0981 | 7.0 |
| 14 | 2.12 | 21.5 | 0.530 | 0.0872 | 8.6 |
| 15 | 2.16 | 21.5 | 0.579 | 0.0871 | 11.6 |
| 16 | 2.21 | 21.5 | 0.424 | 0.0900 | 3.7 |
| 17 | 2.25 | 21.5 | 0.500 | 0.0904 | 9.0 |
| 18 | 2.29 | 21.5 | 0.532 | 0.0954 | 31.5 |
| 19 | 2.34 | 21.5 | 0.429 | 0.1012 | 3.4 |
| 20 | 2.39 | 21.4 | 0.544 | 0.1057 | 12.5 |
| 21 | 2.44 | 21.4 | 0.569 | 0.1037 | 9.0 |
| 22 | 2.48 | 21.4 | 0.438 | 0.1024 | 9.4 |
| 23 | 2.53 | 21.4 | 0.393 | 0.1024 | 3.0 |
| 24 | 2.58 | 21.4 | 0.418 | 0.1071 | 3.1 |
| 25 | 2.63 | 21.4 | 0.364 | 0.1044 | 2.6 |
| 26 | 2.68 | 21.4 | 0.475 | 0.1024 | 5.4 |
| 27 | 2.72 | 21.4 | 0.558 | 0.1050 | 7.4 |
| 28 | 2.77 | 21.4 | 0.556 | 0.1174 | 4.8 |
| 29 | 2.81 | 21.3 | 0.417 | 0.1273 | 3.5 |
| 30 | 2.86 | 21.3 | 0.578 | 0.1092 | 5.9 |
| 31 | 2.91 | 21.3 | 0.525 | 0.1220 | 6.0 |
| 32 | 2.96 | 21.3 | 0.757 | 0.1112 | 10.2 |
| 33 | 3.00 | 21.3 | 0.732 | 0.1224 | 9.1 |
| 34 | 3.05 | 21.3 | 0.742 | 0.1285 | 8.9 |
| 35 | 3.10 | 21.3 | 0.745 | 0.1287 | 8.9 |
| 36 | 3.16 | 21.3 | 1.001 | 0.1175 | 22.4 |
| 37 | 3.20 | 21.2 | 0.767 | 0.1294 | 13.3 |
| 38 | 3.26 | 21.2 | 0.699 | 0.1304 | 15.1 |
| 39 | 3.32 | 21.2 | 0.772 | 0.1385 | 8.2 |
| 40 | 3.38 | 21.2 | 1.083 | 0.1269 | 30.8 |
| 41 | 3.43 | 21.2 | 0.877 | 0.1271 | 20.4 |
| 42 | 3.48 | 21.2 | 0.744 | 0.1553 | 10.3 |
| 43 | 3.55 | 21.1 | 0.737 | 0.1361 | 10.3 |
| 44 | 3.61 | 21.1 | 0.661 | 0.1490 | 8.3 |
| 45 | 3.66 | 21.1 | 1.052 | 0.1336 | 29.8 |
| 46 | 3.75 | 21.1 | 0.708 | 0.1730 | 11.7 |
| 47 | 3.83 | 21.0 | 0.679 | 0.1684 | 6.2 |
| 48 | 3.93 | 21.0 | 0.720 | 0.1678 | 9.8 |
| 49 | 4.00 | 21.0 | 0.840 | 0.2081 | 13.5 |
| 50 | 4.07 | 21.0 | 0.777 | 0.2160 | 14.1 |
| 51 | 4.14 | 20.9 | 0.651 | 0.2203 | 4.9 |
| 52 | 4.22 | 20.9 | 0.513 | 0.2048 | 2.9 |
| 53 | 4.26 | 20.9 | 0.526 | 0.2251 | 2.7 |
| 54 | 4.31 | 20.9 | 0.485 | 0.2108 | 2.0 |
| 55 | 4.36 | 20.9 | 0.457 | 0.2209 | 1.6 |
| 56 | 4.40 | 20.8 | 0.737 | 0.2105 | 7.0 |
| 57 | 4.44 | 20.8 | 0.537 | 0.2226 | 3.2 |
| 58 | 4.49 | 20.8 | 0.510 | 0.2357 | 2.7 |
| 59 | 4.54 | 20.8 | 0.522 | 0.2245 | 3.7 |
| 60 | 4.59 | 20.8 | 0.443 | 0.2123 | 3.4 |
| 61 | 4.64 | 20.7 | 0.376 | 0.2293 | 1.5 |
| 62 | 4.69 | 20.7 | 0.485 | 0.2367 | 2.5 |
| 63 | 4.74 | 20.7 | 0.666 | 0.2440 | 8.7 |
| 64 | 4.82 | 20.7 | 0.551 | 0.2311 | 4.9 |
| 65 | 4.94 | 20.6 | 0.856 | 0.1929 | 11.8 |
| 66 | 5.05 | 20.6 | 0.818 | 0.2401 | 17.7 |
| 67 | 5.12 | 20.5 | 0.727 | 0.2288 | 7.5 |
| 68 | 5.22 | 20.5 | 1.071 | 0.2266 | 36.4 |
| 69 | 5.40 | 20.4 | 0.583 | 0.1203 | 8.7 |
| 70 | 5.53 | 20.3 | 0.448 | 0.2016 | 1.9 |
| 71 | 5.61 | 20.3 | 0.855 | 0.2369 | 18.2 |
| 72 | 5.67 | 20.3 | 0.667 | 0.3354 | 18.4 |
| 73 | 5.93 | 20.2 | 1.840 | 0.3295 | 44.9 |
| 74 | 6.01 | 20.1 | 2.284 | 0.1814 | 68.3 |
| 75 | 6.13 | 20.0 | 1.606 | 0.4312 | 43.0 |
| 76 | 6.28 | 20.0 | 1.811 | 0.1460 | 33.7 |
| 77 | 6.40 | 19.9 | 1.169 | 0.5228 | 13.5 |
| 78 | 6.79 | 19.7 | 1.715 | 0.1481 | 53.1 |
| 79 | 6.87 | 19.6 | 1.466 | 0.1459 | 25.9 |
| 80 | 6.98 | 19.6 | 1.103 | 0.2050 | 36.4 |
| 81 | 7.10 | 19.5 | 1.043 | 0.2356 | 17.6 |
| 82 | 7.16 | 19.5 | 0.743 | 0.2332 | 6.4 |
| 83 | 7.24 | 19.4 | 0.556 | 0.2113 | 7.1 |
| 84 | 7.31 | 19.4 | 0.500 | 0.1983 | 5.6 |
| 85 | 7.40 | 19.3 | 0.463 | 0.2435 | 2.0 |
| 86 | 7.46 | 19.3 | 0.429 | 0.2541 | 1.6 |
| 87 | 7.55 | 19.3 | 0.543 | 0.2368 | 2.2 |
| 88 | 7.62 | 19.2 | 0.589 | 0.2534 | 2.4 |
| 89 | 7.69 | 19.2 | 0.333 | 0.2482 | 0.9 |
| 90 | 7.76 | 19.1 | 0.322 | 0.2632 | 1.0 |
| 91 | 7.86 | 19.1 | 0.376 | 0.2639 | 1.6 |
| 92 | 7.93 | 19.0 | 0.760 | 0.2677 | 6.1 |
| 93 | 8.16 | 18.9 | 0.757 | 0.2072 | 3.6 |
| 94 | 8.26 | 18.8 | 0.820 | 0.1980 | 5.9 |
| 95 | 8.35 | 18.8 | 0.783 | 0.2238 | 3.6 |
| 96 | 8.40 | 18.7 | 0.629 | 0.2243 | 2.2 |
| 97 | 8.50 | 18.7 | 0.870 | 0.2169 | 4.3 |
| 98 | 8.63 | 18.6 | 0.881 | 0.2077 | 6.2 |
| 99 | 8.75 | 18.5 | 0.949 | 0.2214 | 7.4 |
| 100 | 8.80 | 18.5 | 0.882 | 0.2115 | 8.1 |
| 101 | 9.03 | 18.3 | 0.646 | 0.2039 | 3.4 |
| 102 | 9.08 | 18.3 | 0.847 | 0.1841 | 7.0 |
| 103 | 9.21 | 18.2 | 1.024 | 0.1541 | 15.4 |
| 104 | 9.31 | 18.1 | 0.756 | 0.1579 | 11.1 |
| 105 | 9.44 | 18.0 | 0.444 | 0.1661 | 2.3 |
| 106 | 9.53 | 17.9 | 0.566 | 0.1817 | 2.9 |
| 107 | 9.72 | 17.8 | 0.800 | 0.2307 | 11.2 |
| 108 | 9.90 | 17.7 | 0.902 | 0.1597 | 8.2 |
| 109 | 10.01 | 17.6 | 0.592 | 0.1742 | 3.4 |
| 110 | 10.29 | 17.4 | 0.484 | 0.4490 | 0.6 |
| 111 | 10.70 | 17.1 | 0.642 | 0.5670 | 1.0 |
| 112 | 11.15 | 16.8 | 0.870 | 0.4200 | 2.6 |
| 113 | 12.80 | 15.5 | 1.479 | 1.2121 | 4.6 |
| 114 | 13.09 | 15.2 | 2.309 | 0.3302 | 16.7 |
| 115 | 13.61 | 14.8 | 2.258 | 1.4514 | 9.6 |
| 116 | 14.36 | 14.2 | 1.086 | 0.9171 | 1.2 |
| 117 | 14.89 | 13.8 | 1.953 | 0.4067 | 11.9 |
| 118 | 15.02 | 13.7 | 2.187 | 0.4805 | 13.3 |
| 119 | 15.43 | 13.4 | 1.217 | 0.3074 | 5.3 |
| 120 | 15.50 | 13.3 | 1.131 | 0.2588 | 5.2 |
| 121 | 15.56 | 13.3 | 0.977 | 0.2637 | 3.6 |
| 122 | 15.63 | 13.2 | 0.756 | 0.2673 | 2.2 |
| 123 | 16.13 | 12.8 | 0.820 | 0.2552 | 2.8 |
| 124 | 16.21 | 12.8 | 0.770 | 0.2608 | 2.3 |
| 125 | 16.30 | 12.7 | 0.810 | 0.2924 | 1.9 |
| 126 | 16.37 | 12.6 | 0.771 | 0.2625 | 1.9 |
| 127 | 16.75 | 12.3 | 1.144 | 0.2887 | 4.5 |
| 128 | 16.84 | 12.3 | 1.024 | 0.2875 | 3.5 |
| 129 | 17.28 | 11.9 | 0.577 | 0.2955 | 1.1 |
| 130 | 17.34 | 11.9 | 0.547 | 0.3121 | 0.9 |
| 131 | 17.44 | 11.8 | 0.297 | 0.2474 | 0.3 |
| 132 | 17.59 | 11.7 | 0.315 | 0.1925 | 0.4 |
| 133 | 17.77 | 11.5 | 0.796 | 0.1384 | 5.4 |
| 134 | 17.92 | 11.4 | 0.530 | 0.1393 | 2.3 |
| 135 | 18.08 | 11.3 | 0.926 | 0.1751 | 5.0 |
| 136 | 18.17 | 11.2 | 0.911 | 0.1774 | 5.1 |
| 137 | 18.35 | 11.1 | 0.635 | 0.1880 | 2.5 |
| 138 | 18.43 | 11.0 | 0.740 | 0.2012 | 4.2 |
| 139 | 18.58 | 10.9 | 0.584 | 0.2269 | 1.1 |
| 140 | 18.70 | 10.8 | 0.700 | 0.2296 | 1.6 |
| 141 | 18.85 | 10.7 | 0.662 | 0.2668 | 1.7 |
| 142 | 19.03 | 10.6 | 0.861 | 0.2669 | 2.4 |
| 143 | 19.55 | 10.2 | 1.332 | 0.1700 | 7.5 |
| 144 | 19.87 | 9.9 | 1.350 | 0.1405 | 8.3 |

The heat capacity comes to 2.67 MJ/(m³ K), and the last column to 1.55 W/(m K). The mean mode moves at 0.77 km/s and has a width of 0.21 THz, against a mean spacing between branches of 20.47/144 = 0.14 THz. Weighted by the particle conductivity, the median speed is 2.10 km/s, the median lifetime 1.8 ps and the median mean free path 4.3 nm.

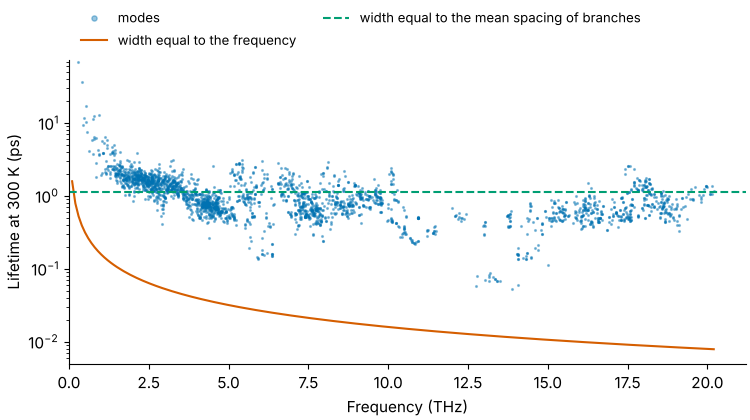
The lifetimes at 300 K of 2,500 modes of ordering F1-19, picked at random from the mesh's distinct wave vectors. Modes below the dashed line overlap their neighbours, as do some above it where branches crowd. Below the solid line a mode would hardly oscillate, and none of those drawn lies there.

### The conductivity

Conductivities are in W/(m K). x, y and z are the Cartesian axes in which the conventional cell's unit vectors are a = (−1.000, 0.002, 0.000), b = (−0.424, 0.906, −0.003), c = (0.000, 0.012, −1.000).

| T (K) | xx | yy | zz | yz | xz | xy | Mean as particles | Mean between branches | Mean in total | Width ÷ frequency, capped at 100%, mean by heat capacity |
| --- | --- | --- | --- | --- | --- | --- | --- | --- | --- | --- |
| 50 | 11.970 | 4.550 | 1.710 | −0.126 | −0.015 | 0.015 | 5.837 | 0.239 | 6.076 | 0.5% |
| 100 | 9.769 | 2.508 | 0.744 | −0.033 | −0.003 | −0.020 | 3.670 | 0.670 | 4.340 | 1.3% |
| 150 | 8.363 | 1.873 | 0.543 | −0.011 | −0.001 | −0.016 | 2.743 | 0.851 | 3.593 | 1.9% |
| 200 | 7.263 | 1.553 | 0.462 | −0.001 | 0.000 | −0.012 | 2.180 | 0.913 | 3.093 | 2.5% |
| 300 | 5.775 | 1.226 | 0.396 | 0.011 | 0.000 | −0.007 | 1.546 | 0.919 | 2.466 | 3.7% |
| 400 | 4.820 | 1.054 | 0.368 | 0.017 | 0.000 | −0.005 | 1.196 | 0.884 | 2.081 | 4.9% |
| 500 | 4.157 | 0.945 | 0.353 | 0.022 | 0.000 | −0.003 | 0.974 | 0.845 | 1.818 | 6.1% |
| 600 | 3.671 | 0.870 | 0.344 | 0.026 | 0.000 | −0.003 | 0.820 | 0.808 | 1.628 | 7.3% |
| 750 | 3.147 | 0.792 | 0.335 | 0.029 | 0.000 | −0.002 | 0.662 | 0.762 | 1.425 | 9.1% |
| 900 | 2.774 | 0.739 | 0.329 | 0.032 | 0.000 | −0.001 | 0.555 | 0.725 | 1.280 | 10.8% |

At 300 K the principal values are 0.396, 1.23 and 5.77, and the terms between branches give 37% of the mean. From 300 to 600 K the mean goes as T to the power −0.60, where particles with a classical heat capacity would give −1. The value at 50 K hangs on few modes, and is the least sure.

With the heat capacity C, the mean conductivity gives the diffusivity κ/C, which sets how fast a change of temperature spreads, and the effusivity √(κC), which sets how much heat a surface takes up.

| T (K) | κ (W/(m K)) | C (MJ/(m³ K)) | Diffusivity (mm²/s) | Effusivity (W √s/(m² K)) |
| --- | --- | --- | --- | --- |
| 100 | 4.34 | 1.56 | 2.78 | 2600 |
| 300 | 2.47 | 2.67 | 0.924 | 2570 |
| 600 | 1.63 | 2.99 | 0.545 | 2210 |

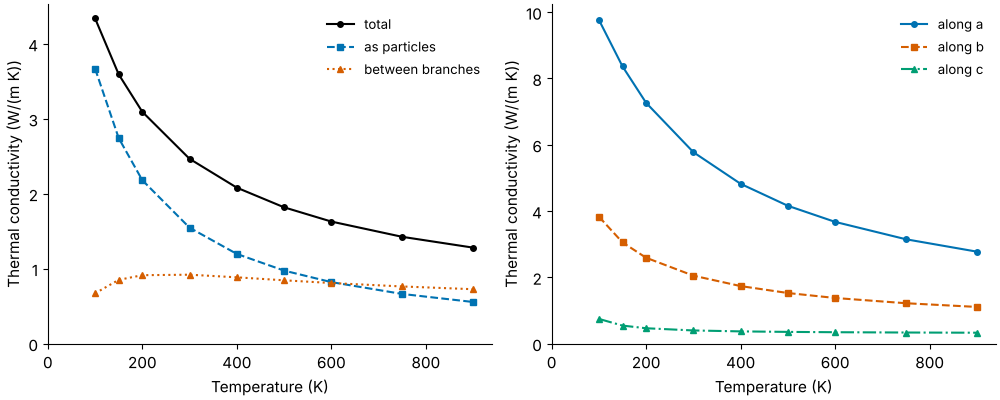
The lattice's thermal conductivity of ordering F1-19, from the first run (on a mesh, with Lorentzian lines), as the mean over directions with its two parts (left), and in total along the conventional cell's axes (right).

### Which phonons carry it

| Frequency (THz) | Particle conductivity at 300 K (mW/(m K)) |
| --- | --- |
| 0.00 to 1.02 | 198.9 |
| 1.02 to 2.05 | 151.9 |
| 2.05 to 3.07 | 184.7 |
| 3.07 to 4.10 | 213.1 |
| 4.10 to 5.12 | 69.2 |
| 5.12 to 6.15 | 264.3 |
| 6.15 to 7.17 | 175.5 |
| 7.17 to 8.20 | 43.6 |
| 8.20 to 9.22 | 70.6 |
| 9.22 to 10.25 | 30.1 |
| 10.25 to 11.27 | 4.0 |
| 11.27 to 12.30 | 1.2 |
| 12.30 to 13.32 | 12.8 |
| 13.32 to 14.34 | 17.0 |
| 14.34 to 15.37 | 23.9 |
| 15.37 to 16.39 | 26.3 |
| 16.39 to 17.42 | 11.3 |
| 17.42 to 18.44 | 24.7 |
| 18.44 to 19.47 | 11.5 |
| 19.47 to 20.49 | 12.0 |

| Mean free path up to (nm) | Share of the particle conductivity |
| --- | --- |
| 0.24 | 0.6% |
| 0.48 | 2.6% |
| 0.96 | 8.9% |
| 1.9 | 25.0% |
| 3.9 | 45.5% |
| 7.7 | 71.7% |
| 15 | 88.9% |
| 31 | 95.7% |
| 62 | 96.8% |
| 124 | 97.8% |
| 247 | 97.8% |

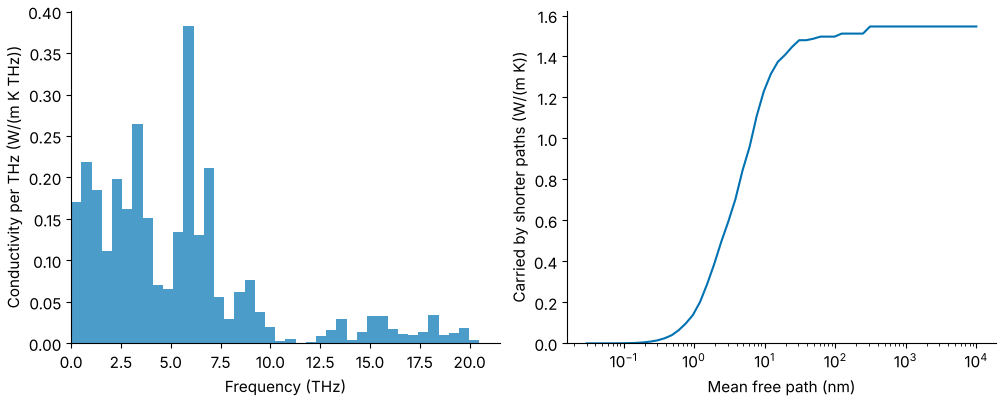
Which phonons of ordering F1-19 carry the particle part of the conductivity at 300 K, by frequency (left) and accumulated over mean free path (right). Half of it comes from under 4.5 THz, and half from paths shorter than 4.3 nm.

Walls a distance L apart add a rate of about v/L to each mode. This is the mean conductivity with them, taking the terms between branches as unchanged, beside that of an isotopically pure crystal.

| T (K) | Large crystal | L = 10 nm | L = 30 nm | L = 100 nm | L = 1,000 nm | No isotopes |
| --- | --- | --- | --- | --- | --- | --- |
| 100 | 4.34 | 2.01 | 2.78 | 3.52 | 4.17 | 4.40 |
| 300 | 2.47 | 1.95 | 2.19 | 2.35 | 2.45 | 2.48 |
| 600 | 1.63 | 1.45 | 1.55 | 1.59 | 1.62 | 1.63 |

### Convergence

At 300 K, as means over directions in W/(m K):

| Run | Wave vectors | Range of the constants (Å) | As particles | Between branches | Total |
| --- | --- | --- | --- | --- | --- |
| Main | 144 | 4.95 | 1.546 | 0.919 | 2.466 |
| Coarser mesh | 25 | 4.95 | 1.744 | 0.751 | 2.495 |
| Coarser mesh and shorter range | 25 | 4.06 | 1.646 | 0.749 | 2.395 |

The bar below also uses the test against r²SCAN+rVV10 that was made for the thermal expansion, in which the potential's harmonic forces were 1.04 times DFT's, and its anharmonic ones 1.01 times.

The runs' differences give an error bar on the mean at 300 K. Where the finer mesh gives more, what a mesh misses is taken to go as its spacing. The particle part goes as the harmonic constants to the power 3.5, over the square of the cubic ones, and the coherence roughly as the root of the harmonic ones. Scaling each set to match DFT's forces gives the last two rows.

| Source | Arithmetic | Change (W/(m K)) |
| --- | --- | --- |
| Mesh | 2.495 − 2.466 | 0.029 |
| Range of the constants | 2.395 − 2.495 | −0.100 |
| The potential against DFT, in the particle part | 1.546 × (1.01²/1.04^3.5 − 1) | −0.171 |
| The potential against DFT, in the coherence | 0.919 × (1/√1.04 − 1) | −0.018 |

The root of the sum of their squares is 0.201 W/(m K).

A finite mesh misses the longest sound waves, and relaxation times treat collisions that keep the crystal momentum as if they resisted the flow. Both tend to make the value too low, and leaving out four-phonon scattering and defects makes it too high.

## The polymorph's values

At 300 K the mean is 2.47 ± 0.20 W/(m K). That bar is the mean's alone, and covers the mesh and the range of the third-order constants, and the potential's difference from DFT. It doesn't cover the harmonic supercell's size, four-phonon scattering, the shift of frequencies with temperature or defects, which may matter more.

At 300 K ordering F1-19 conducts 5.77, 2.05 and 0.396 W/(m K) along its conventional axes a, b and c. Half of its particle part comes from mean free paths under 4.3 nm, and grains of 30 nm would bring the mean down to 2.19 W/(m K).

Ordering F1-1 gives no value. In the learned potential 1.77% of its harmonic modes are imaginary beyond 0.3i THz, down to 15.57i THz, in a supercell of 3120 atoms. Most of those modes are interpolated between the supercell's own wave vectors. At q = (−1/2, 1/3, −1/3) in the conventional cell's reciprocal axes, interpolation gives 15.57i THz, and a supercell that holds that wave vector gives 15.58i THz. So the structure may distort when cold. Values that start from harmonic phonons are given only where that share is at most 0.3%. Thermal motion may still hold the structure, which only dynamics can show. Along the cell's longest repeat ordering F1-19 conducts 0.396 W/(m K) at 300 K on the main mesh, and 0.220 on the coarser one. The main mesh is fine along that line and coarse across it, which can overstate the sound waves that run that way. So that value and the anisotropy aren't converged. This is the lattice's part alone. If it is a metal, as in the DFT that relaxed it, the electrons carry heat too and scatter the phonons, and both are left out. The potential has no spins, so magnetic order, its heat capacity and its coupling to the lattice are left out. For Na in ordering F1-19 48% of the rms force isn't harmonic at 600 K, so that element's motion is rough from there. No separate long-range electric term is added to the phonons, so the splitting of longitudinal from transverse optical modes is missing at Γ and rough near it. The values are for a perfect crystal, and assume that the phase survives at each temperature.


These are the first run's values, on a mesh. Those of the later run, with no mesh, replace them.

## Warnings and later runs

These are from the report's output for this calculation, and apply here too.

The mesh misses the longest sound waves, which its part of the bar doesn't cover.
